# Phonon polaritons: K6CaPbSe4O12F2, polymorph F1

The nominal charges in K6CaPbSe4O12F2 are K +1, Ca +2, Pb +2, Se +4, O -2 and F -1.

The state of this polymorph that was run is F1-1.

The modes are from r²SCAN+rVV10, and the response to a field from r²SCAN, in our DFT code.

Light and a polar vibration of the same frequency mix into a phonon polariton. Its wave vector is k = 2πν√ε(ν), where ε(ν) is ε∞ plus each mode's S/(ν₀² − ν²). The strengths S follow from the Born charges and the modes, and are printed in the log of the infrared spectrum.

With ε∞ of 2.980, 2.744 and 3.012 along x, y and z, and without damping, these give the following. A dash marks a negative permittivity, at which no wave travels. Only the diagonal is used, which is approximate in a crystal of this low symmetry.

| cm⁻¹ | ε xx | ε yy | ε zz | k/2π along x, y, z's fields (cm⁻¹) |
| --- | --- | --- | --- | --- |
| 15.4 | 6.81 | 7.29 | 4.11 | 40 42 31 |
| 30.4 | 12.49 | 8.34 | 11.49 | 107 88 103 |
| 45.4 | 17.32 | 9.74 | 14.96 | 189 142 176 |
| 60.4 | 23.25 | 8.11 | 12.27 | 291 172 212 |
| 75.4 | 10.24 | 14.13 | 17.24 | 241 283 313 |
| 90.4 | 7.09 | 3.95 | -2.53 | 241 180 – |
| 105.4 | 6.94 | -18.73 | -12.41 | 278 – – |
| 120.4 | -11.20 | 4.78 | 6.80 | – 263 314 |
| 135.4 | 4.04 | 8.50 | 14.68 | 272 395 519 |
| 150.4 | 16.07 | 16.35 | 5.10 | 603 608 340 |
| 165.4 | -7.89 | 42.61 | 10.00 | – 1080 523 |
| 180.4 | -6.14 | -31.52 | -15.02 | – – – |
| 195.4 | -0.42 | -4.41 | -0.06 | – – – |
| 210.4 | 1.45 | -0.22 | -0.78 | 253 – – |
| 225.4 | 3.54 | 2.22 | 3.61 | 424 336 429 |
| 240.4 | 3.58 | 5.39 | 2.24 | 455 558 360 |
| 255.4 | 73.96 | 17.51 | 82.85 | 2196 1069 2325 |
| 270.4 | -1.19 | 11.76 | -0.09 | – 927 – |
| 285.4 | 1.60 | -4.69 | 2.04 | 361 – 407 |
| 300.4 | 2.45 | -0.37 | 2.93 | 470 – 514 |
| 315.4 | 3.08 | 1.01 | 3.72 | 553 317 608 |
| 330.4 | 3.79 | 1.94 | 5.03 | 643 460 741 |
| 345.4 | 4.91 | 1.65 | -4.20 | 765 444 – |
| 360.4 | -76.06 | -1.41 | -11.68 | – – – |
| 375.4 | -1.83 | 1.80 | -2.02 | – 503 – |
| 390.4 | 2.47 | 2.53 | 2.51 | 614 622 618 |
| 405.4 | 2.02 | 4.12 | 1.47 | 576 823 492 |
| 420.4 | 2.07 | 0.76 | 1.99 | 604 366 594 |
| 435.4 | 4.06 | 4.40 | 3.10 | 878 913 766 |
| 450.4 | 1.26 | -3.87 | 1.26 | 506 – 505 |
| 465.4 | 2.40 | 0.67 | 2.59 | 720 380 749 |
| 480.4 | 2.75 | 1.42 | 2.93 | 797 573 822 |
| 495.4 | 2.98 | 1.78 | 3.16 | 856 661 881 |
| 510.4 | 3.17 | 2.01 | 3.36 | 909 724 935 |
| 525.4 | 3.34 | 2.19 | 3.54 | 960 777 988 |
| 540.4 | 3.50 | 2.33 | 3.72 | 1011 825 1042 |
| 555.4 | 3.66 | 2.46 | 3.91 | 1063 870 1098 |
| 570.4 | 3.84 | 2.57 | 4.12 | 1117 915 1158 |
| 585.4 | 4.03 | 2.69 | 4.37 | 1176 960 1224 |
| 600.4 | 4.27 | 2.81 | 4.68 | 1240 1006 1299 |
| 615.4 | 4.56 | 2.95 | 5.09 | 1314 1057 1389 |
| 630.4 | 4.94 | 3.13 | 5.69 | 1401 1116 1504 |
| 645.4 | 5.52 | 3.41 | 6.73 | 1516 1193 1675 |
| 660.4 | 6.62 | 4.09 | 9.37 | 1699 1335 2021 |
| 675.4 | -149.32 | -168.73 | -664.51 | – – – |
| 690.4 | 7.84 | 2.26 | 3.15 | 1934 1037 1226 |
| 705.4 | 21.61 | 3.63 | 14.89 | 3279 1345 2722 |
| 720.4 | 3.84 | 2.97 | 1.77 | 1411 1241 959 |
| 735.4 | -6.88 | 4.02 | 1.76 | – 1474 975 |
| 750.4 | 3.35 | 6.18 | -6.18 | 1374 1865 – |
| 765.4 | 0.44 | -4.37 | 2.72 | 506 – 1262 |
| 780.4 | -4.20 | 1.52 | -4.32 | – 961 – |
| 795.4 | -0.84 | 2.90 | -0.73 | – 1355 – |
| 810.4 | 0.15 | 3.46 | 0.04 | 317 1507 156 |
| 825.4 | 0.05 | -3.53 | 0.25 | 177 – 412 |
| 840.4 | 1.52 | 5.88 | 0.90 | 1035 2037 797 |
| 855.4 | 1.02 | 0.23 | 1.06 | 865 413 882 |
| 870.4 | 1.30 | 1.11 | 1.30 | 993 915 994 |
| 885.4 | 1.49 | 1.46 | 1.48 | 1080 1070 1078 |
| 900.4 | 1.63 | 1.67 | 1.62 | 1150 1162 1148 |
| 915.4 | 1.75 | 1.81 | 1.74 | 1211 1230 1208 |
| 930.4 | 1.85 | 1.91 | 1.84 | 1264 1285 1262 |
| 945.4 | 1.93 | 1.99 | 1.92 | 1313 1333 1311 |
| 960.4 | 2.00 | 2.05 | 2.00 | 1359 1376 1357 |
| 975.4 | 2.06 | 2.11 | 2.06 | 1402 1416 1400 |
| 990.4 | 2.12 | 2.15 | 2.12 | 1442 1453 1441 |
| 1005.4 | 2.17 | 2.19 | 2.17 | 1481 1488 1480 |
| 1020.4 | 2.21 | 2.22 | 2.21 | 1519 1522 1518 |
| 1035.4 | 2.25 | 2.25 | 2.26 | 1555 1554 1555 |
| 1050.4 | 2.29 | 2.28 | 2.29 | 1590 1586 1591 |
| 1065.4 | 2.32 | 2.30 | 2.33 | 1624 1617 1625 |

Where some of the whole tensor's principal values are negative and others positive the crystal is hyperbolic, and guides light on cones. These are the ranges over which the number of negative values stays the same, leaving out those narrower than 3 cm⁻¹:

| From (cm⁻¹) | To (cm⁻¹) | Signs |
| --- | --- | --- |
| 89 | 93 | one principal value negative |
| 118 | 122 | one principal value negative |
| 123 | 127 | one principal value negative |
| 152 | 155 | one principal value negative |
| 165 | 169 | one principal value negative |
| 169 | 174 | two negative |
| 176 | 180 | two negative |
| 180 | 186 | all three negative |
| 186 | 190 | two negative |
| 192 | 196 | two negative |
| 196 | 203 | one principal value negative |
| 209 | 212 | one principal value negative |
| 217 | 222 | one principal value negative |
| 233 | 241 | one principal value negative |
| 247 | 251 | one principal value negative |
| 256 | 266 | one principal value negative |
| 268 | 275 | one principal value negative |
| 275 | 281 | two negative |
| 282 | 304 | one principal value negative |
| 344 | 348 | one principal value negative |
| 361 | 365 | one principal value negative |
| 374 | 380 | one principal value negative |
| 396 | 403 | one principal value negative |
| 414 | 421 | one principal value negative |
| 441 | 444 | one principal value negative |
| 446 | 466 | one principal value negative |
| 675 | 693 | one principal value negative |
| 710 | 729 | one principal value negative |
| 730 | 744 | one principal value negative |
| 745 | 757 | one principal value negative |
| 757 | 762 | two negative |
| 764 | 768 | two negative |
| 768 | 772 | one principal value negative |
| 773 | 794 | two negative |
| 794 | 801 | one principal value negative |
| 801 | 804 | two negative |
| 806 | 815 | one principal value negative |
| 819 | 824 | one principal value negative |
| 829 | 838 | one principal value negative |
| 842 | 856 | one principal value negative |

A flat face binds a surface polariton near where ε rises through −1, and a small sphere resonates where it rises through −2. Taking each axis as if it were isotropic, and leaving out crossings that lie within 1 cm⁻¹ of a mode with strength along that axis:

| Axis | ε = −1 (cm⁻¹) | ε = −2 (cm⁻¹) |
| --- | --- | --- |
| x | 14, 64, 82, 126, 149, 172, 191, 193, 235, 248, 262, 271, 398, 415, 443, 447, 677, 742 | 14, 64, 82, 126, 149, 188, 261, 270, 375, 398, 443, 677, 717, 741, 787 |
| y | 177, 187, 199, 210, 218, 248, 296, 418, 455, 761, 768, 826, 833, 849 | 100, 177, 186, 198, 218, 248, 292, 417, 761, 826 |
| z | 14, 63, 150, 154, 177, 194, 210, 218, 236, 262, 269, 346, 358, 361, 368, 399, 448, 684, 733, 759, 794, 803 | 14, 149, 158, 177, 194, 210, 235, 261, 346, 358, 398, 447, 683, 717, 733, 787 |

With a break of under 0.5 cm⁻¹ taken as none, the widest band in which ε is under −1 is 772.4–794.6 cm⁻¹ along x, 275.3–296.3 cm⁻¹ along y and 772.4–793.5 cm⁻¹ along z. Such a band can end within 1 cm⁻¹ of a mode, and so at a crossing that the table leaves out.

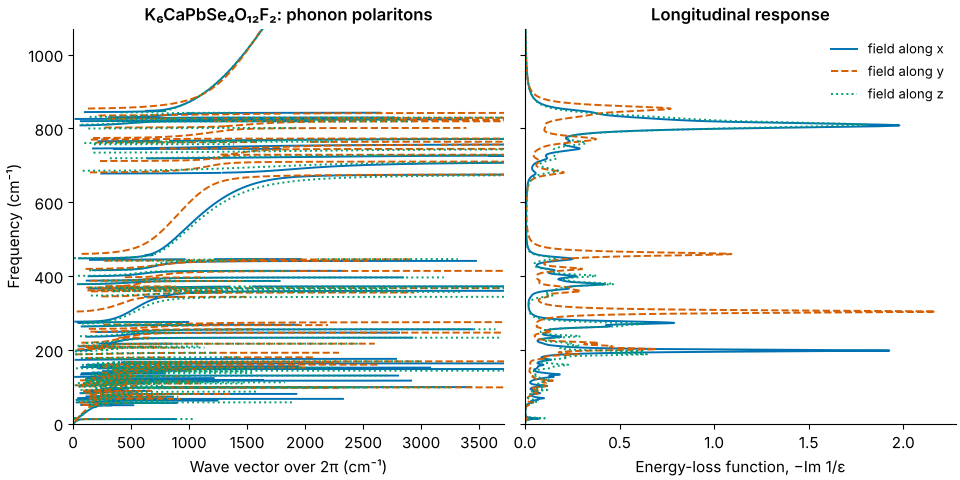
Left: the dispersion of light in polymorph F1 of K6CaPbSe4O12F2, without damping, for a field along each Cartesian axis. No wave travels where a curve is missing. Right: the energy-loss function with the assumed widths, which peaks at the longitudinal frequencies.

The widest ranges over which it is hyperbolic without a break, on a grid with steps of 0.18 cm⁻¹, are 745–815, 268–304 and 710–744 cm⁻¹.
